# The orderings of KY6AgAuBr21 on framework F1

The nominal charges in KY6AgAuBr21 are K +1, Y +3, Ag +1, Au +1 and Br -1. This lists ways in which its elements can be arranged on one framework, each relaxed, atoms and cell together. These energies come from a learned interatomic potential, not from DFT, and are for static structures at zero pressure.

Framework F1 was taken from state S1. In its cell of 60 atoms, K, Ag and Au share sites, which gives 90 arrangements. With the shared sites taken as alike it has space group P-1, and 2 symmetry operations map the cell on itself. Symmetry leaves 48 distinct ones, and all were relaxed. In 18 the atoms left the framework as they relaxed.

The mean cell, in Å and degrees: a 11.044, b 12.164, c 15.638, α 81.9, β 83.6, γ 75.2
Its other atoms, in fractional coordinates:
Y 0.225 0.868 0.640
Y 0.777 0.804 0.025
Y 0.348 0.761 0.402
Y 0.624 0.896 0.267
Y 0.222 0.196 0.972
Y 0.773 0.131 0.362
Y 0.376 0.104 0.731
Y 0.652 0.242 0.599
Y 0.206 0.518 0.316
Y 0.796 0.484 0.685
Y 0.360 0.436 0.069
Y 0.640 0.563 0.931
Br 0.782 0.350 0.280
Br 0.970 0.612 0.393
Br 0.999 0.036 0.281
Br 0.191 0.301 0.375
Br 0.745 0.582 0.079
Br 0.862 0.805 0.187
Br 0.360 0.877 0.779
Br 0.454 0.771 0.553
Br 0.654 0.790 0.881
Br 0.540 0.892 0.108
Br 0.262 0.086 0.585
Br 0.117 0.850 0.492
Br 0.377 0.978 0.333
Br 0.591 0.679 0.328
Br 0.814 0.702 0.632
Br 0.998 0.958 0.724
Br 0.030 0.392 0.605
Br 0.219 0.648 0.722
Br 0.731 0.914 0.416
Br 0.882 0.150 0.510
Br 0.348 0.207 0.115
Br 0.459 0.105 0.891
Br 0.642 0.123 0.220
Br 0.545 0.231 0.448
Br 0.253 0.418 0.921
Br 0.138 0.198 0.810
Br 0.409 0.322 0.672
Br 0.623 0.024 0.666
Br 0.802 0.019 0.963
Br 0.993 0.289 0.054
Br 0.007 0.709 0.945
Br 0.193 0.979 0.032
Br 0.772 0.258 0.740
Br 0.878 0.476 0.850
Br 0.325 0.539 0.460
Br 0.443 0.440 0.229
Br 0.676 0.464 0.541
Br 0.557 0.558 0.771
Br 0.231 0.743 0.259
Br 0.122 0.522 0.152
Br 0.393 0.649 0.998
Br 0.606 0.350 0.001
The shared sites:
1 0.882 0.463 0.355
2 0.113 0.543 0.644
3 0.928 0.731 0.775
4 0.085 0.937 0.891
5 0.915 0.065 0.106
6 0.082 0.262 0.228

Each line gives the elements on the shared sites in that order, the space group before relaxing if it isn't P1, the number of arrangements that symmetry makes the same as this one, the relaxed volume in Å³/atom, and the energy in meV per atom above the lowest state of KY6AgAuBr21 that the search found. 

Au Au K Ag Ag K, P-1, ×1, 33.24, +1.6
Au K K Au Ag Ag, ×2, 33.52, +8.4
Ag Ag K Au K Au, ×2, 33.57, +11.5, left the framework
Ag Au Au Ag K K, ×2, 33.59, +5.6
Au K Ag Ag K Au, ×2, 33.56, +5.2
Ag K Au Au K Ag, ×2, 33.77, +8.0, left the framework
Ag Au Ag Au K K, ×2, 33.52, +6.9
Ag Au Au K Ag K, ×2, 33.49, +5.5
Au Ag K Au K Ag, ×2, 33.42, +7.7
K Ag Au Ag K Au, ×2, 33.56, +10.0, left the framework
Ag K Au Au Ag K, ×2, 33.77, +8.1, left the framework
K Ag Ag Au K Au, ×2, 33.55, +11.0, left the framework
Au Ag K Au Ag K, ×2, 33.40, +7.2
Ag Au Au K K Ag, ×2, 33.35, +4.8
K K Au Ag Ag Au, P-1, ×1, 33.57, +9.6, left the framework
Ag Ag Au Au K K, ×2, 33.85, +10.8
Ag K Au Ag Au K, ×2, 33.74, +11.1, left the framework
K K Ag Au Ag Au, ×2, 33.77, +10.4, left the framework
Au Au K Ag K Ag, ×2, 33.27, +0.9
Ag K Ag Au Au K, ×2, 33.78, +7.9, left the framework
Ag Ag Au K K Au, P-1, ×1, 33.68, +11.8
K Ag Ag Au Au K, ×2, 33.63, +7.9, left the framework
K Au Ag Au K Ag, ×2, 33.60, +7.9
Ag Au K Au Ag K, ×2, 33.37, +7.5
Au Ag Au K K Ag, ×2, 33.56, +6.3
K Ag Au Ag Au K, ×2, 33.60, +9.9, left the framework
K Au Au Ag K Ag, ×2, 33.62, +5.3
Ag K Ag Au K Au, ×2, 33.62, +9.8, left the framework
Au K Au Ag K Ag, ×2, 33.64, +7.4
Au K Au K Ag Ag, ×2, 33.54, +7.8
K Ag Au Au Ag K, ×2, 33.69, +7.3, left the framework
Au Au Ag Ag K K, ×2, 33.25, +1.3
Ag K Au Ag K Au, ×2, 33.60, +9.5, left the framework
Au K Ag Au K Ag, ×2, 33.62, +7.7
Au Au Ag K K Ag, P-1, ×1, 33.28, 0.0
Au K Au Ag Ag K, ×2, 33.48, +8.4
K K Ag Au Au Ag, P-1, ×1, 33.95, +8.6, left the framework
Au K Ag Au Ag K, ×2, 33.47, +7.9
K Ag Au Au K Ag, ×2, 33.77, +8.1, left the framework
K Au Ag Au Ag K, ×2, 33.52, +7.6
Au Ag Au Ag K K, ×2, 33.61, +7.9
K Au Au Ag Ag K, ×2, 33.54, +5.7
Au Ag Ag Au K K, ×2, 33.34, +7.3
Au Ag Au K Ag K, ×2, 33.56, +7.7
Ag Au K Au K Ag, ×2, 33.27, +7.9
Ag Ag K Au Au K, P-1, ×1, 33.66, +6.8, left the framework
K K Au Au Ag Ag, ×2, 33.78, +8.4, left the framework
Au K Ag Ag Au K, ×2, 33.41, +9.1

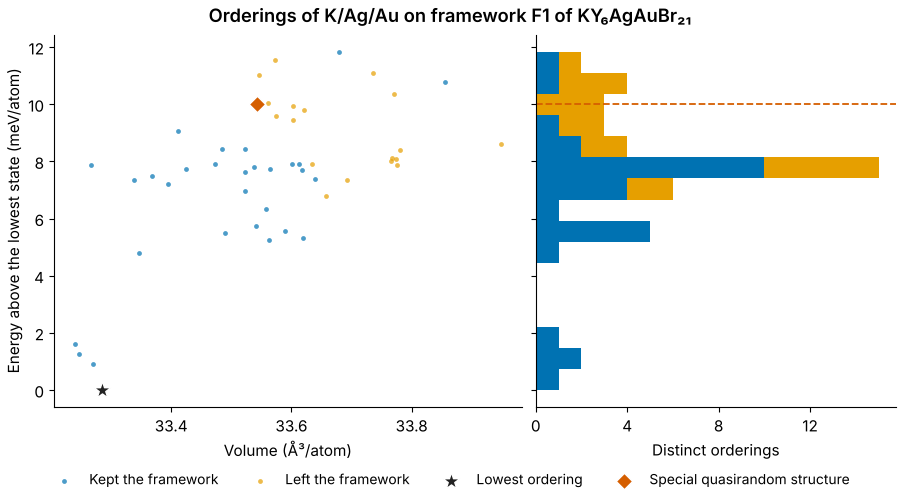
The 48 distinct orderings of K/Ag/Au in the 60-atom cell of framework F1 lie from 0.0 to +11.8 meV/atom once relaxed. The special quasirandom structure lies at +10.0. The mean over all arrangements is +7.6. In 18 the atoms left the framework.
